# The statistical mechanics of Sn2B2OF8

The nominal charges in Sn2B2OF8 are Sn +2, B +3, O -2 and F -1. This works out the orderings within each of its polymorphs, which polymorph is lowest at each temperature, and whether it would split into other compounds. These energies come from a learned interatomic potential, not from DFT, and are for static structures at zero pressure. Heights are in meV per atom above the lowest state that the search found. A structure is given by its space group, its conventional cell in Å and degrees, and one atom of each site, with its Wyckoff position and fractional coordinates. Wave vectors and meshes refer to the primitive cell that was calculated, which isn't always the one printed. An atom's neighbours are those within 1.2 times the distance of its nearest, with each distance scaled by the two atoms' covalent radii, and any within the sum of those radii.

## Exchanges

The energy in eV to exchange two atoms and relax, from the cheapest to the dearest exchange tried:
In S1, in a cell of 52 atoms: B with Sn, 1.84 to 7.11; O with F, 0.88 to 1.95.
In S2, in a cell of 52 atoms: B with Sn, 1.96 to 7.38; O with F, 0.96 to 2.01.
In S3, in a cell of 52 atoms: B with Sn, 2.19 to 7.75; O with F, 0.48 to 1.87.
In S4, in a cell of 52 atoms: B with Sn, 1.38 to 7.26; O with F, 0.91 to 1.85.
In S5, in a cell of 52 atoms: B with Sn, 2.40 to 7.41; O with F, 0.76 to 1.76.
In S6, in a cell of 52 atoms: B with Sn, 1.75 to 6.99; O with F, 0.76 to 1.60.
In S7, in a cell of 52 atoms: B with Sn, 2.17 to 7.46; O with F, 1.04 to 1.88.
In S8, in a cell of 52 atoms: B with Sn, 1.87 to 6.78; O with F, 0.64 to 1.72.
In S9, in a cell of 52 atoms: B with Sn, 0.99 to 7.65; O with F, 0.74 to 2.34.
In S10, in a cell of 52 atoms: B with Sn, 1.80 to 6.48; O with F, 0.74 to 1.55.
In S11, in a cell of 52 atoms: B with Sn, 0.76 to 6.90; O with F, 0.89 to 2.32.
In S12, in a cell of 52 atoms: B with Sn, 2.13 to 7.10; O with F, 0.77 to 2.80.

## Framework F1

Framework F1 was taken from state S3. In its cell of 52 atoms, O and F share sites, which gives 58905 arrangements. With the shared sites taken as alike it has space group P1, and 2 symmetry operations map the cell on itself. 1393 distinct ones were relaxed. A lattice cluster expansion proposed most of them, by importance sampling, but every energy is the potential's own. In 357 the atoms left the framework as they relaxed.

At 300 K, kT = 0.02585 eV. For F1, the 10 largest terms g exp(−ΔE/kT), with ΔE in eV for the cell of 52 atoms above its lowest ordering, and g the number of arrangements that an ordering stands for:
1 × exp(−0.0000/0.02585) = 1
2 × exp(−0.4786/0.02585) = 1.823e-08
2 × exp(−0.5332/0.02585) = 2.206e-09
2.392 × exp(−0.8400/0.02585) = 1.854e-14
2 × exp(−0.8708/0.02585) = 4.703e-15
2 × exp(−0.9486/0.02585) = 2.316e-16
2 × exp(−0.9731/0.02585) = 8.996e-17
2 × exp(−0.9800/0.02585) = 6.885e-17
2 × exp(−0.9959/0.02585) = 3.72e-17
2 × exp(−1.0019/0.02585) = 2.946e-17
The other 1383 orderings add 0.
Z = 1, so F = −kT ln Z = 0.0000 eV for the cell, or 0.00 meV/atom. The mean ΔE is 0.0000 eV, so S = ln Z + ⟨ΔE⟩/kT = 0.000 + 0.000 = 0.000 k for the cell, against ln 58905 = 10.983 k for a random arrangement.

The lowest ordering of F1:
P1; a 6.737, b 7.005, c 8.790, α 108.7, β 91.1, γ 113.2
Sn 0.771 0.985 0.177
Sn 0.788 0.343 0.621
Sn 0.194 0.993 0.806
Sn 0.242 0.707 0.366
B 0.704 0.339 0.088
B 0.427 0.215 0.267
B 0.251 0.637 0.895
B 0.534 0.759 0.720
O 0.577 0.175 0.160
O 0.382 0.802 0.826
F 0.763 0.555 0.193
F 0.893 0.303 0.057
F 0.541 0.331 0.430
F 0.259 0.013 0.263
F 0.070 0.684 0.936
F 0.172 0.421 0.780
F 0.420 0.646 0.556
F 0.613 0.622 0.760
F 0.331 0.337 0.226
F 0.575 0.899 0.355
F 0.929 0.260 0.401
F 0.584 0.302 0.941
F 0.989 0.665 0.616
F 0.707 0.954 0.728
F 0.326 0.000 0.590
F 0.369 0.653 0.034
Sn has 3 or 4 O/F at 2.12–2.54 Å (uncounted ones from 2.60); B has 4 O/F at 1.38–1.48 Å.
Volume 13.70 Å³/atom. Energy +0.9 meV/atom.

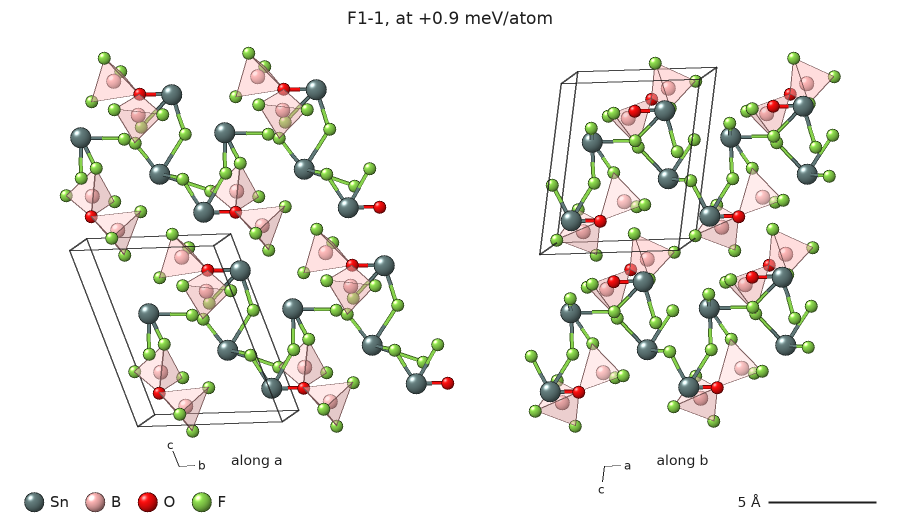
F1-1, at +0.9 meV/atom, seen along a (left) and along b (right), with its conventional cell outlined. Polyhedra are drawn round B.

The special quasirandom structure of F1, relaxed:
P1; a 7.395, b 9.997, c 11.507, α 68.9, β 84.2, γ 82.9
Sn 0.822 0.188 0.021
Sn 0.170 0.079 0.530
Sn 0.282 0.831 0.993
Sn 0.280 0.458 0.933
Sn 0.237 0.712 0.493
Sn 0.775 0.565 0.988
Sn 0.542 0.307 0.521
Sn 0.656 0.994 0.472
B 0.556 0.811 0.190
B 0.183 0.030 0.234
B 0.923 0.621 0.278
B 0.319 0.461 0.235
B 0.003 0.323 0.745
B 0.627 0.593 0.691
B 0.500 0.132 0.808
B 0.946 0.928 0.759
O 0.448 0.114 0.539
O 0.946 0.227 0.849
O 0.510 0.803 0.086
O 0.115 0.958 0.721
F 0.228 0.874 0.290
F 0.240 0.603 0.214
F 0.599 0.931 0.203
F 0.574 0.695 0.296
F 0.307 0.096 0.270
F 0.007 0.061 0.275
F 0.912 0.741 0.180
F 0.891 0.500 0.268
F 0.243 0.412 0.151
F 0.271 0.377 0.357
F 0.195 0.062 0.105
F 0.641 0.392 0.970
F 0.350 0.882 0.515
F 0.016 0.305 0.634
F 0.506 0.455 0.215
F 0.395 0.639 0.955
F 0.541 0.150 0.915
F 0.684 0.453 0.700
F 0.648 0.166 0.717
F 0.062 0.449 0.737
F 0.720 0.632 0.774
F 0.437 0.603 0.725
F 0.349 0.223 0.756
F 0.469 0.987 0.834
F 0.815 0.933 0.682
F 0.881 0.889 0.879
F 0.656 0.687 0.571
F 0.012 0.827 0.522
F 0.961 0.367 0.031
F 0.058 0.617 0.901
F 0.765 0.197 0.456
F 0.954 0.625 0.387
Sn has 2 to 4 O/F at 1.97–2.38 Å (uncounted ones from 2.38); B has 3 or 4 O/F at 1.31–1.47 Å.
Volume 15.12 Å³/atom. Energy +85.2 meV/atom.

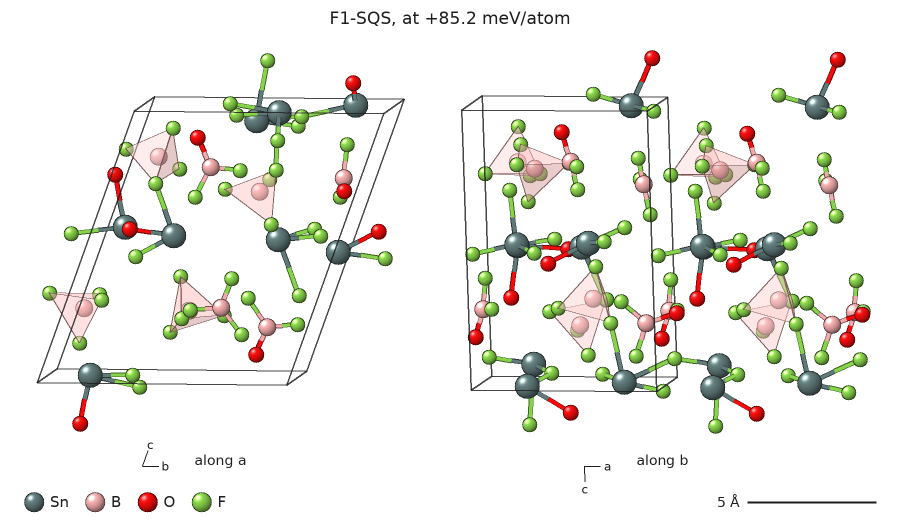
F1-SQS, at +85.2 meV/atom, seen along a (left) and along b (right), with its conventional cell outlined. Polyhedra are drawn round B where four to nine neighbours enclose it.

## Competing phases

73 phases of these elements were relaxed in the same potential. They are known or predicted structures, some with an element swapped. The lowest mixture of them with the composition Sn2B2OF8, by shares of the atoms, with formation energies in eV per atom:
0.5128 of Sn2BF7 (Pnma), -2.6719
0.2821 of SnB2F8 (C2), -2.8764
0.2051 of SnB2O3F2 (P31m), -2.5792
The mixture's formation energy is -2.7106 and that of the lowest state of Sn2B2OF8 is -2.7117 eV per atom, so the crystal lies 1.1 meV/atom below the mixture at 0 K, without zero-point energy. At 0 K in this potential, Sn2B2OF8 is stable against decomposition into Sn2BF7, SnB2F8 and SnB2O3F2. A competing phase that the list lacks would raise that height.

Other phases, with the space group that each started in, its formation energy in eV per atom and its height in meV per atom above that mixture's plane, which isn't unique, as the mixture has fewer phases than elements:
SnO2 (Imma) -1.961, 0
SnB5O7F3 (Cmc21) -2.648, +10
Sn3F8 (P21/c) -2.513, +10
SnO2 (Pbcn) -1.950, +11
Sn3BF9 (P21/c) -2.601, +13
SnF3 (C2/c) -2.539, +22
B2O3 (Cmc21) -2.651, +22
Sn2OF5 (C2/m) -2.451, +23
B2O3 (P3121) -2.640, +33
Sn5BF13 (P21/c) -2.520, +33
SnF3 (P42/mcm) -2.524, +37
Sn5F12 (P21/c) -2.447, +40
Sn7F16 (C2/c) -2.426, +44
BF3 (P21/c) -2.999, +48
BF3 (P-1) -2.998, +48
SnB4O7 (Pmn21) -2.479, +49
SnF3 (Fm-3m) -2.507, +54
SnF3 (P-1) -2.496, +65
SnF2 (C2/c) -2.340, +82
SnF2 (P212121) -2.338, +84
SnF2 (P41212) -2.337, +85
SnF4 (I4/mmm) -2.552, +92
B4O5F2 (C2/m) -2.669, +95
Sn3B4O9 (P21/c) -2.227, +118
Sn3B3O7F (Pna21) -2.208, +127
Sn4OF6 (P212121) -2.181, +128
SnF4 (Cc) -2.486, +158
Sn2B2O5 (P1) -2.115, +170
Sn2OF2 (C2/m) -1.984, +189
Sn2O3 (R-3) -1.689, +207
Sn3O4 (P42/mbc) -1.638, +230
Sn3O4 (Pbam) -1.638, +230
Sn2OF2 (P42/nmc) -1.910, +262
Sn5O6 (P21/c) -1.571, +272
Sn3O2F2 (Pnma) -1.767, +299
SnO (P4/nmm) -1.431, +368
SnO (Cmce) -1.431, +368
SnO (Pca21) -1.421, +377
BOF3 (P21/c) -2.382, +512
BF4 (P-1) -2.388, +645
BO2F3 (P21/c) -1.987, +806
SnO2F5 (C2) -1.583, +1013
Sn (Fd-3m) 0.000, +1312
Sn (I41/amd) 0.037, +1349
Sn (Pm-3n) 0.063, +1375
Sn (I4/mmm) 0.085, +1398
O2 (C2/m) 0.000, +2285
O2 (C2/m) 0.000, +2286
O2 (P41212) 0.003, +2288
B6O (R-3m) -0.770, +2347
B36O5 (P-1) -0.641, +2496
B84O11 (P1) -0.605, +2539
O2F (P1) 0.054, +2570
B8O (Cm) -0.577, +2571
B8O (P21/m) -0.577, +2571
B8O (Pm) -0.577, +2571
OF (P1) 0.047, +2679
OF2 (Pnma) 0.077, +2823
OF3 (P1) 0.064, +2868
F2 (C2/c) 0.000, +2977
F2 (Cmce) 0.001, +2978
F2 (C2/m) 0.002, +2979
B (R-3m) 0.000, +3256
B (Pnnm) 0.027, +3282
B (R-3m) 0.051, +3306
B (P42/nnm) 0.135, +3391

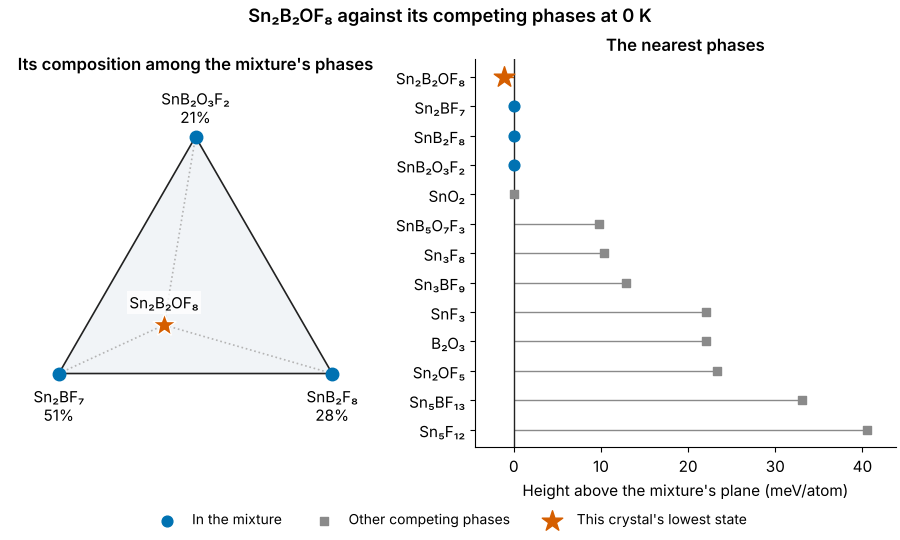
At 0 K the lowest state of Sn2B2OF8 lies 1.1 meV/atom below the lowest mixture of the competing phases that were tried, which by shares of the atoms is 51% Sn2BF7, 28% SnB2F8 and 21% SnB2O3F2. On the right, the lowest form of each nearby phase is set against a plane through the mixture's energies. With fewer phases than elements that plane isn't unique, so the other phases' heights depend on its choice.

## The polymorphs against temperature

A polymorph is one ordered structure, or one framework with all its orderings, and states of nearly the same structure count as one. Its free energy is its static energy, with the free energy of its own orderings if it has any, plus harmonic vibrations, which for a framework are interpolated between those of up to three orderings. The symmetry copies of a framework's lowest ordering don't count as entropy in it, though some may remain where its symmetry wasn't found. Polymorphs don't mix: at each temperature the crystal takes the one of lowest free energy. The harmonic estimate flatters floppy frameworks, above all when hot, and knows nothing of melting. Orderings are worked out for only a few frameworks at most, so any other polymorph has no entropy of mixing, and its free energy is an upper bound.

The polymorphs in order of free energy at 300 K, with the space group (at a tolerance of its own, so it can differ from the other tables') and the volume in Å³/atom of the lowest state, and the energy in meV per atom above the products: static, and then the free energy at 100, 300, 600 and 900 K:
S1, P1, 13.36: -1.1; +0.8, +9.3, +39.8, +110.2
F1, P1, 13.70: -0.3; +1.2, +9.5, +39.5, +109.4 (orderings of one framework)
S4, P1, 13.15: +0.3; +2.0, +10.4, +40.7, +110.8
S5, P1, 13.13: +0.3; +2.2, +10.9, +41.5, +111.9
S6, P1, 12.98: +1.2; +2.7, +11.0, +40.9, +110.8
S2, P-1, 13.73: -0.5; +1.9, +11.2, +42.8, +114.4
S23, P21, 13.95: +3.8; +4.5, +11.8, +40.1, +108.2
S13, Pc, 13.71: +3.0; +4.2, +11.9, +41.0, +110.0
S9, P1, 13.62: +2.0; +3.8, +12.1, +42.2, +112.3
S14, P1, 13.82: +3.3; +4.8, +12.5, +41.7, +110.8
S11, P1, 13.51: +2.8; +4.6, +12.9, +43.0, +113.0
S42, P21, 13.70: +5.6; +6.3, +13.2, +41.0, +108.7
S76, P1, 14.07: +7.0; +7.1, +13.3, +40.0, +106.5
S15, P1, 13.37: +3.4; +5.1, +13.3, +43.3, +113.2
S51, P21, 14.31: +6.3; +6.6, +13.4, +40.9, +108.2
S53, P1, 13.94: +6.3; +6.7, +13.5, +41.0, +108.3
S93, Cc, 13.99: +7.5; +7.9, +13.6, +39.7, +105.7
S108, P-1, 14.65: +8.3; +8.3, +13.8, +39.6, +105.2
S84, P1, 13.99: +7.2; +7.9, +14.1, +40.9, +107.6
S70, P1, 13.72: +6.8; +7.6, +14.5, +42.2, +109.9
S131, P1, 13.92: +8.8; +9.3, +15.4, +42.2, +108.9
S195, P1, 14.51: +11.7; +11.1, +16.3, +41.4, +106.3 (soft modes, so its free energy is rough)
S278, P1, 13.69: +15.0; +14.3, +18.8, +43.0, +107.1 (soft modes, so its free energy is rough)
S287, P1, 13.97: +15.2; +14.5, +19.2, +43.6, +107.9 (its lowest state is S286; soft modes, so its free energy is rough)
S610, P-1, 14.18: +23.3; +22.1, +26.2, +49.7, +113.0 (soft modes, so its free energy is rough)
S1022, P1, 14.56: +30.7; +30.9, +36.8, +63.0, +129.2 (vibrations borrowed from the most alike state)
S1154, P1, 14.58: +33.5; +33.3, +38.4, +63.6, +128.7 (vibrations borrowed from the most alike state; soft modes, so its free energy is rough)

Would Sn2B2OF8 split into other compounds? At each temperature in K, its lowest polymorph, that polymorph's free energy in meV per atom above the products', so that it splits where this is positive, and the reaction:
0 (static): S1, -1.1; 3 Sn2B2OF8 → 2 Sn2BF7 + SnB2F8 + SnB2O3F2
100: S1, +0.8; 3 Sn2B2OF8 → 2 Sn2BF7 + SnB2F8 + SnB2O3F2
200: S1, +2.2; 21 Sn2B2OF8 → 17 Sn2BF7 + 5 SnB2F8 + 3 SnB5O7F3
300: S1, +9.3; 6 Sn2B2OF8 → 5 Sn2BF7 + 2 SnB2O3F2 + 3 BF3 (gas)
450: S1, +22.4; 6 Sn2B2OF8 → 5 Sn2BF7 + 2 SnB2O3F2 + 3 BF3 (gas)
600: F1, +39.5; 9 Sn2B2OF8 → 3 SnB2O3F2 + 5 Sn3BF9 + 7 BF3 (gas)
750: S108, +68.3; Sn2B2OF8 → Sn2OF2 + 2 BF3 (gas)
900: S108, +105.2; Sn2B2OF8 → Sn2OF2 + 2 BF3 (gas)

In this potential, at 100 K Sn2B2OF8 is within 5 meV/atom of Sn2BF7, SnB2F8 and SnB2O3F2, which is taken as too close to call; at 200 K it is within 5 meV/atom of Sn2BF7, SnB2F8 and SnB5O7F3, which is taken as too close to call; at 300 and 450 K it is unstable, and would split into Sn2BF7, SnB2O3F2 and BF3 gas; at 600 K it is unstable, and would split into Sn3BF9, SnB2O3F2 and BF3 gas; at 750 and 900 K it is unstable, and would split into Sn2OF2 and BF3 gas. The products are the lowest mixture of the competing phases at each temperature, as ordered harmonic solids or ideal gases at 1 bar. There are no liquids, so a temperature at which a gas appears is rough. They form no solid solutions, which flatters a hot crystal. Nothing here says how fast it would split. Sn2BF7 and SnB2F8 had over 1% of imaginary modes in a small supercell, which were counted as real, so the products' free energy is rough.

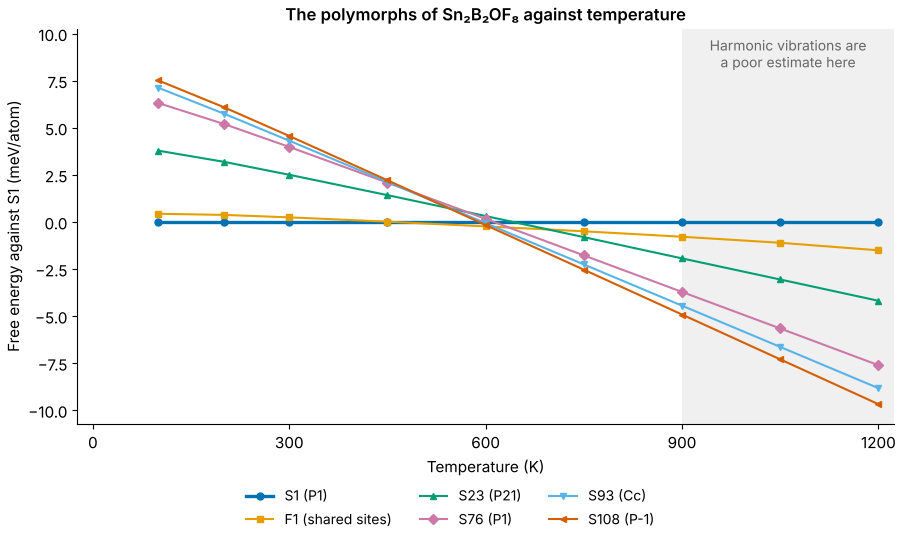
The free energies of the 6 polymorphs that come nearest to the lowest at some temperature up to 900 K, each with harmonic vibrations and any orderings of its own. The lowest is S1 from 100 to 450 K, F1 at 600 K and S108 from 750 to 900 K. The next is F1 at 300 K, 0.2 meV/atom higher, and S93 at 900 K, 0.5 meV/atom higher.

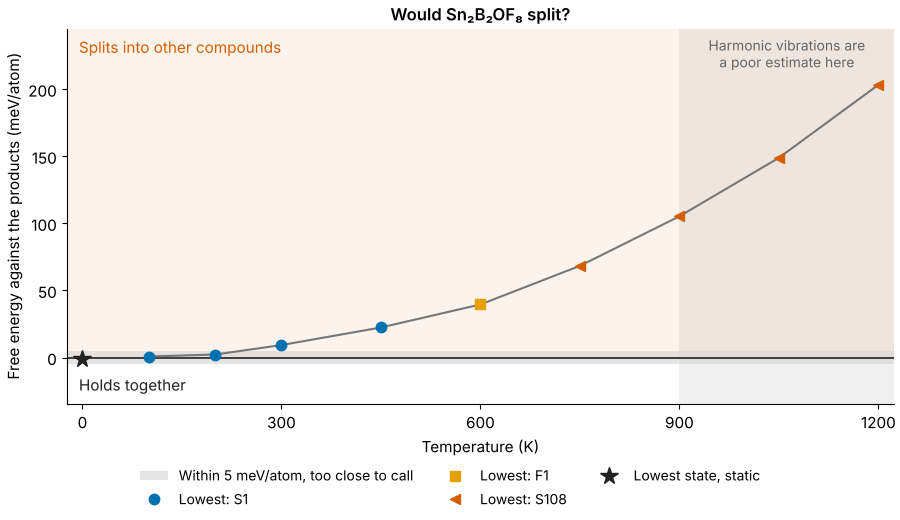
The free energy of the lowest polymorph against the lowest products at each temperature, in the learned potential with harmonic vibrations on both sides. It lies at +9.3 meV/atom at 300 K and +105.2 at 900 K. The products are Sn2BF7, SnB2O3F2 and BF3 gas at 300 K, and Sn2OF2 and BF3 gas at 900 K. By 1200 K they are Sn3B3O7F, BF3 gas and SnF2 gas. They form no solid solutions, and nothing is allowed to melt.
